# Powder patterns and thermal motion: Ce2Zn3Te4F6, polymorph S1

DFT here is VASP in r²SCAN+rVV10.

The nominal charges in Ce2Zn3Te4F6 are Ce +4, Zn +2, Te -2 and F -1.

The phonons here are calculated in the learned interatomic potential that was used for the structure search.

A powder pattern is how a laboratory would recognise the phase. The lines' places follow from the cell by Bragg's law, λ = 2d sin θ, and their strengths from the structure factor F = Σ f·exp(−2π² g·U·g)·exp(2πi g·r), summed over the atoms. Here g is the reciprocal vector of length 1/d, r an atom's place, U its tensor of mean square displacements, and f its scattering strength. For X-rays f starts at the atomic number and falls with sin θ/λ, and for neutrons it's a fixed length, which doesn't grow with the atomic number. Both come from standard tables for neutral, natural atoms. The wavelength is set to λ = 1.5406 Å (copper Kα₁) throughout.

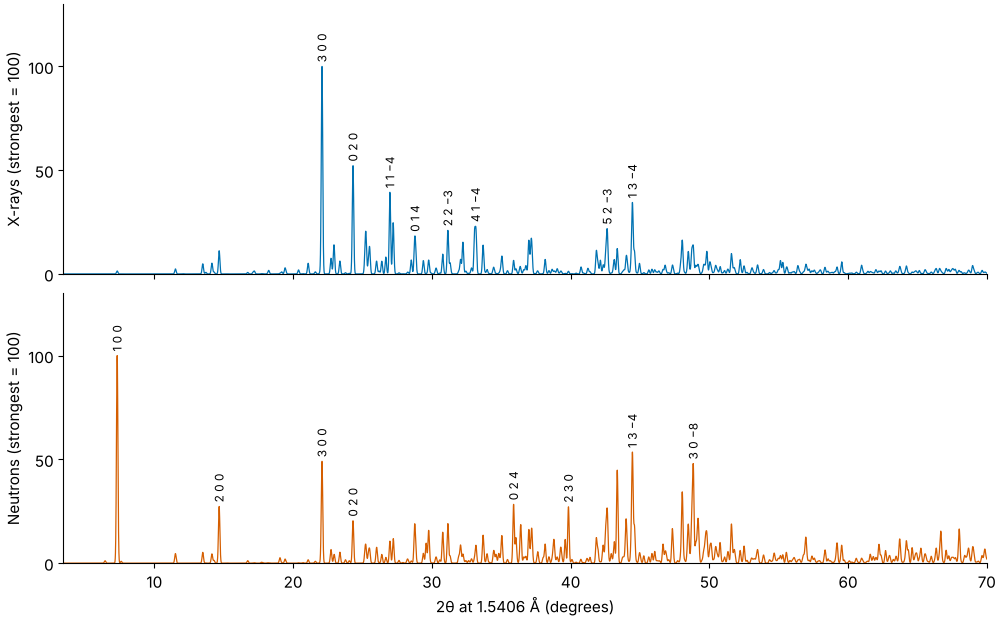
The calculated powder pattern of S1, for X-rays (top) and neutrons (bottom). Lines are given a full width of 0.12°, and some strong peaks are labelled, in the conventional cell of S1, by the reflection that adds the most at their top.

## Polymorph S1

DFT's static cell, in P2_1, has a = 13.080, b = 7.289 and c = 14.857 Å, with α = 90.0°, β = 113.3° and γ = 90.0°. The thermal strain comes from the learned potential's phonons in twelve strained cells. To first order it is the elastic compliance times Σ E·γ/V, where E is a mode's energy with its zero-point part, γ its Grüneisen tensor and V the volume. At 300 K that gives 0.40%, 0.35% and 0.37% along a, b and c. The cell then has a = 13.133, b = 7.315 and c = 14.912 Å, with α = 90.0°, β = 113.3° and γ = 90.0°, which is 1.2% larger in volume. The fractional coordinates are left as DFT's.

### Thermal motion

An atom of mass m has U = Σ E·e·e*/(m·ω²), averaged over the mesh's wave vectors and summed over the branches, where E is a mode's energy with its zero-point part and e the atom's part of its eigenvector. These come from the learned potential's harmonic phonons, on a mesh of 10×6×6. A finite mesh misses a little of the longest waves' motion. At 300 K the distinct sites have the following, in Å², with B = 8π²U for the mean.

| Element and Wyckoff letter | x | y | z | Least U | Middle | Greatest | Mean U | B |
| --- | --- | --- | --- | --- | --- | --- | --- | --- |
| F a | 0.0457 | 0.9089 | 0.8214 | 0.0089 | 0.0112 | 0.0169 | 0.0123 | 0.97 |
| F a | 0.9084 | 0.1085 | 0.2821 | 0.0110 | 0.0128 | 0.0217 | 0.0152 | 1.20 |
| F a | 0.9194 | 0.4009 | 0.9164 | 0.0094 | 0.0110 | 0.0173 | 0.0126 | 0.99 |
| F a | 0.9467 | 0.4061 | 0.4092 | 0.0087 | 0.0108 | 0.0160 | 0.0118 | 0.93 |
| F a | 0.9506 | 0.7741 | 0.4090 | 0.0084 | 0.0097 | 0.0170 | 0.0117 | 0.92 |
| F a | 0.9605 | 0.7728 | 0.1800 | 0.0085 | 0.0104 | 0.0173 | 0.0121 | 0.96 |
| F a | 0.0790 | 0.2807 | 0.0842 | 0.0090 | 0.0103 | 0.0177 | 0.0123 | 0.97 |
| F a | 0.1548 | 0.5712 | 0.2310 | 0.0117 | 0.0119 | 0.0179 | 0.0138 | 1.09 |
| F a | 0.8968 | 0.7801 | 0.6464 | 0.0088 | 0.0107 | 0.0150 | 0.0115 | 0.91 |
| F a | 0.1440 | 0.5692 | 0.5051 | 0.0115 | 0.0125 | 0.0183 | 0.0141 | 1.11 |
| F a | 0.8903 | 0.0866 | 0.0338 | 0.0111 | 0.0150 | 0.0236 | 0.0166 | 1.31 |
| F a | 0.9001 | 0.4023 | 0.6489 | 0.0093 | 0.0111 | 0.0162 | 0.0122 | 0.96 |
| Zn a | 0.3190 | 0.4656 | 0.2809 | 0.0132 | 0.0151 | 0.0164 | 0.0149 | 1.18 |
| Zn a | 0.3050 | 0.4560 | 0.5622 | 0.0122 | 0.0153 | 0.0163 | 0.0146 | 1.15 |
| Zn a | 0.3986 | 0.9696 | 0.1912 | 0.0128 | 0.0161 | 0.0219 | 0.0170 | 1.34 |
| Zn a | 0.4004 | 0.9974 | 0.4730 | 0.0136 | 0.0164 | 0.0177 | 0.0159 | 1.26 |
| Zn a | 0.6109 | 0.6046 | 0.2258 | 0.0133 | 0.0160 | 0.0231 | 0.0175 | 1.38 |
| Zn a | 0.4269 | 0.4025 | 0.0182 | 0.0162 | 0.0174 | 0.0319 | 0.0218 | 1.72 |
| Te a | 0.6911 | 0.8954 | 0.1708 | 0.0128 | 0.0134 | 0.0187 | 0.0150 | 1.18 |
| Te a | 0.6083 | 0.1255 | 0.5462 | 0.0107 | 0.0108 | 0.0139 | 0.0118 | 0.93 |
| Te a | 0.6461 | 0.3753 | 0.0985 | 0.0110 | 0.0137 | 0.0238 | 0.0162 | 1.28 |
| Te a | 0.6106 | 0.1142 | 0.8429 | 0.0105 | 0.0117 | 0.0212 | 0.0144 | 1.14 |
| Te a | 0.4014 | 0.6209 | 0.7321 | 0.0108 | 0.0122 | 0.0202 | 0.0144 | 1.14 |
| Te a | 0.2933 | 0.1198 | 0.0181 | 0.0108 | 0.0136 | 0.0153 | 0.0132 | 1.04 |
| Te a | 0.2973 | 0.1135 | 0.2923 | 0.0102 | 0.0116 | 0.0139 | 0.0119 | 0.94 |
| Te a | 0.7069 | 0.6048 | 0.4198 | 0.0103 | 0.0124 | 0.0142 | 0.0123 | 0.97 |
| Ce a | 0.0415 | 0.5879 | 0.3273 | 0.0051 | 0.0054 | 0.0170 | 0.0092 | 0.72 |
| Ce a | 0.0203 | 0.0911 | 0.1953 | 0.0054 | 0.0061 | 0.0147 | 0.0087 | 0.69 |
| Ce a | 0.9921 | 0.0906 | 0.9375 | 0.0052 | 0.0059 | 0.0179 | 0.0096 | 0.76 |
| Ce a | 0.9829 | 0.5907 | 0.5559 | 0.0052 | 0.0059 | 0.0130 | 0.0080 | 0.64 |

| T (K) | Mean U of F | Mean U of Zn | Mean U of Te | Mean U of Ce |
| --- | --- | --- | --- | --- |
| 0 | 0.0040 | 0.0026 | 0.0017 | 0.0013 |
| 100 | 0.0058 | 0.0062 | 0.0048 | 0.0032 |
| 200 | 0.0092 | 0.0115 | 0.0092 | 0.0060 |
| 300 | 0.0130 | 0.0169 | 0.0136 | 0.0089 |
| 400 | 0.0170 | 0.0225 | 0.0181 | 0.0118 |
| 600 | 0.0250 | 0.0336 | 0.0271 | 0.0176 |
| 900 | 0.0372 | 0.0503 | 0.0407 | 0.0264 |

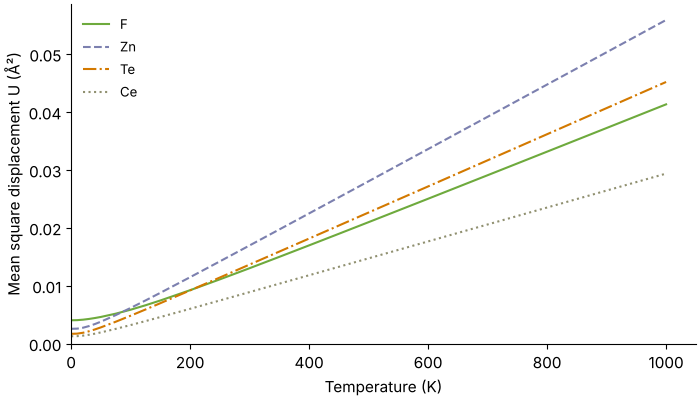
The harmonic mean square displacement along one direction in S1, averaged over directions and over each element's atoms. What remains at 0 K is zero-point motion.

### The strongest X-ray line, worked through

For 3 0 0, d = 4.0221 Å, so 2θ = 22.08° and sin θ/λ = 0.1243 per Å. Each element's sum is over its atoms in the calculated cell of 60, and holds their phases and thermal factors.

| Element | f (electrons) | Sum, real part | Imaginary part |
| --- | --- | --- | --- |
| F | 7.96 | −1.082 | 0.000 |
| Zn | 27.07 | 5.416 | 0.000 |
| Te | 46.57 | 10.354 | 0.000 |
| Ce | 51.32 | 7.016 | 0.000 |

Adding f times each sum gives |F| = 980.3 electrons. The line's strength is |F|² times the number of equivalent reflections, 2, times the Lorentz and polarisation factor (1 + cos²2θ)/(sin²θ·cos θ) = 51.6. Neutrons have the same form without the factor 1 + cos²2θ.

### Lines

From 2θ = 3.1° to 70°, 309 distinct reflections reach 1% of the strongest for X-rays or for neutrons. These are the 150 strongest. Reflections that overlap are listed apart.

| h k l | d (Å) | 2θ (°) | Equivalents | X-ray F (electrons) | X-ray strength (strongest = 100) | Neutron F (fm) | Neutron strength (strongest = 100) |
| --- | --- | --- | --- | --- | --- | --- | --- |
| 1 0 0 | 12.0664 | 7.32 | 2 | 38.1 | 1.4 | 56.9 | 100.0 |
| 1 0 1 | 7.6762 | 11.52 | 2 | 78.4 | 2.4 | 19.2 | 4.6 |
| 2 0 −1 | 6.5584 | 13.49 | 2 | 130.6 | 4.9 | 23.8 | 5.2 |
| 1 1 0 | 6.2550 | 14.15 | 4 | 99.9 | 5.2 | 16.3 | 4.4 |
| 2 0 0 | 6.0332 | 14.67 | 2 | 215.2 | 11.2 | 59.3 | 27.3 |
| 0 0 3 | 4.5669 | 19.42 | 2 | 145.4 | 2.9 | 20.9 | 1.9 |
| 1 1 2 | 4.2100 | 21.09 | 4 | 149.7 | 5.1 | 14.6 | 1.6 |
| 3 0 0 | 4.0221 | 22.08 | 2 | 980.3 | 100.0 | 118.7 | 49.1 |
| 2 1 −3 | 3.9086 | 22.73 | 4 | 196.2 | 7.5 | 31.5 | 6.6 |
| 0 1 3 | 3.8739 | 22.94 | 4 | 232.2 | 10.4 | 9.3 | 0.6 |
| 3 0 −3 | 3.8697 | 22.96 | 2 | 204.7 | 4.0 | 33.9 | 3.7 |
| 1 0 3 | 3.8030 | 23.37 | 2 | 259.3 | 6.2 | 41.1 | 5.3 |
| 0 2 0 | 3.6573 | 24.32 | 2 | 780.1 | 51.8 | 83.5 | 20.2 |
| 0 2 1 | 3.5335 | 25.18 | 4 | 209.9 | 7.0 | 29.1 | 4.6 |
| 3 1 0 | 3.5244 | 25.25 | 4 | 329.4 | 17.1 | 35.1 | 6.6 |
| 1 2 0 | 3.5000 | 25.43 | 4 | 165.8 | 4.3 | 28.0 | 4.2 |
| 1 2 −1 | 3.4883 | 25.52 | 4 | 280.3 | 12.1 | 33.8 | 6.0 |
| 3 1 −3 | 3.4205 | 26.03 | 4 | 165.6 | 4.0 | 34.4 | 6.0 |
| 1 1 3 | 3.3742 | 26.39 | 4 | 207.1 | 6.1 | 29.1 | 4.2 |
| 3 0 −4 | 3.3381 | 26.68 | 2 | 341.1 | 8.1 | 33.8 | 2.8 |
| 1 1 −4 | 3.3024 | 26.98 | 4 | 534.4 | 39.0 | 45.4 | 9.8 |
| 2 1 −4 | 3.2757 | 27.20 | 4 | 341.5 | 15.7 | 31.9 | 4.8 |
| 1 2 −2 | 3.2723 | 27.23 | 4 | 272.2 | 9.9 | 40.0 | 7.5 |
| 2 2 0 | 3.1275 | 28.52 | 4 | 235.3 | 6.7 | 15.6 | 1.0 |
| 0 1 4 | 3.1019 | 28.76 | 4 | 331.7 | 13.1 | 62.1 | 16.2 |
| 2 2 −2 | 3.0943 | 28.83 | 4 | 286.2 | 9.7 | 35.3 | 5.2 |
| 3 1 −4 | 3.0368 | 29.39 | 4 | 237.4 | 6.4 | 34.2 | 4.7 |
| 4 0 0 | 3.0166 | 29.59 | 2 | 65.6 | 0.2 | 69.4 | 9.6 |
| 1 0 4 | 2.9987 | 29.77 | 2 | 342.7 | 6.5 | 88.6 | 15.5 |
| 4 0 −4 | 2.9023 | 30.78 | 2 | 426.0 | 9.4 | 88.2 | 14.4 |
| 2 2 −3 | 2.8685 | 31.15 | 4 | 456.4 | 20.9 | 72.5 | 19.0 |
| 2 1 3 | 2.8541 | 31.32 | 4 | 196.0 | 3.8 | 21.0 | 1.6 |
| 3 2 −1 | 2.7997 | 31.94 | 4 | 113.9 | 1.2 | 30.3 | 3.2 |
| 4 1 0 | 2.7888 | 32.07 | 4 | 270.3 | 6.9 | 50.0 | 8.6 |
| 1 1 4 | 2.7746 | 32.24 | 4 | 402.5 | 15.1 | 34.6 | 4.1 |
| 1 1 −5 | 2.7230 | 32.86 | 4 | 175.2 | 2.7 | 24.3 | 1.9 |
| 3 2 0 | 2.7059 | 33.08 | 4 | 463.6 | 19.0 | 26.4 | 2.3 |
| 4 1 −4 | 2.6977 | 33.18 | 4 | 470.0 | 19.4 | 50.9 | 8.3 |
| 3 2 −3 | 2.6580 | 33.69 | 4 | 402.3 | 13.7 | 65.0 | 13.2 |
| 1 2 3 | 2.6361 | 33.98 | 4 | 160.3 | 2.1 | 38.4 | 4.5 |
| 5 0 −3 | 2.5992 | 34.48 | 2 | 214.3 | 1.9 | 55.7 | 4.6 |
| 2 2 −4 | 2.5883 | 34.63 | 4 | 55.6 | 0.2 | 37.4 | 4.2 |
| 2 0 4 | 2.5741 | 34.82 | 2 | 94.7 | 0.4 | 55.9 | 4.6 |
| 3 0 3 | 2.5587 | 35.04 | 2 | 412.4 | 6.6 | 89.5 | 11.6 |
| 0 2 4 | 2.5000 | 35.89 | 4 | 297.4 | 6.5 | 100.9 | 28.3 |
| 5 0 −4 | 2.4889 | 36.06 | 2 | 244.9 | 2.2 | 91.7 | 11.6 |
| 5 1 −2 | 2.4697 | 36.35 | 4 | 199.1 | 2.8 | 31.1 | 2.6 |
| 3 2 −4 | 2.4655 | 36.41 | 4 | 139.4 | 1.4 | 79.5 | 17.1 |
| 4 2 −2 | 2.4415 | 36.78 | 4 | 231.7 | 3.8 | 31.7 | 2.7 |
| 2 1 4 | 2.4282 | 36.99 | 4 | 459.8 | 14.6 | 77.5 | 15.8 |
| 4 2 −1 | 2.4191 | 37.14 | 4 | 376.8 | 9.7 | 41.8 | 4.6 |
| 3 1 3 | 2.4152 | 37.20 | 4 | 381.9 | 10.0 | 69.9 | 12.7 |
| 5 1 −4 | 2.3562 | 38.16 | 4 | 316.6 | 6.5 | 59.9 | 8.9 |
| 1 1 5 | 2.3401 | 38.44 | 4 | 159.9 | 1.6 | 35.3 | 3.1 |
| 1 2 4 | 2.3189 | 38.80 | 4 | 93.7 | 0.5 | 61.8 | 9.2 |
| 4 1 2 | 2.3057 | 39.03 | 4 | 191.8 | 2.3 | 33.8 | 2.7 |
| 5 1 0 | 2.2918 | 39.28 | 4 | 127.4 | 1.0 | 51.6 | 6.3 |
| 4 2 −4 | 2.2734 | 39.61 | 4 | 71.2 | 0.3 | 70.1 | 11.4 |
| 2 3 0 | 2.2606 | 39.85 | 4 | 148.4 | 1.3 | 108.6 | 27.1 |
| 2 3 −3 | 2.1567 | 41.85 | 4 | 349.2 | 6.4 | 69.0 | 10.0 |
| 4 0 3 | 2.1559 | 41.87 | 2 | 420.0 | 4.6 | 42.1 | 1.9 |
| 0 3 3 | 2.1508 | 41.97 | 4 | 310.7 | 5.0 | 55.1 | 6.4 |
| 6 0 −4 | 2.1424 | 42.15 | 2 | 504.8 | 6.6 | 24.8 | 0.6 |
| 5 1 1 | 2.1339 | 42.32 | 4 | 137.1 | 1.0 | 43.8 | 4.0 |
| 5 2 −2 | 2.1319 | 42.36 | 4 | 266.8 | 3.6 | 51.3 | 5.4 |
| 2 0 −7 | 2.1240 | 42.53 | 2 | 570.8 | 8.3 | 115.7 | 13.7 |
| 3 0 −7 | 2.1197 | 42.62 | 2 | 539.8 | 7.4 | 103.5 | 10.9 |
| 5 2 −3 | 2.1187 | 42.64 | 4 | 434.7 | 9.5 | 53.6 | 5.9 |
| 3 1 4 | 2.1174 | 42.67 | 4 | 318.6 | 5.1 | 68.5 | 9.6 |
| 2 2 4 | 2.1050 | 42.93 | 4 | 92.8 | 0.4 | 47.6 | 4.6 |
| 6 1 −3 | 2.0946 | 43.15 | 4 | 334.7 | 5.5 | 69.6 | 9.7 |
| 3 3 0 | 2.0850 | 43.36 | 4 | 500.5 | 12.2 | 150.2 | 44.6 |
| 5 2 −4 | 2.0576 | 43.97 | 4 | 49.2 | 0.1 | 57.8 | 6.5 |
| 6 1 −4 | 2.0560 | 44.01 | 4 | 344.5 | 5.6 | 79.6 | 12.2 |
| 2 2 −6 | 2.0554 | 44.02 | 4 | 184.5 | 1.6 | 39.0 | 2.9 |
| 1 3 3 | 2.0526 | 44.08 | 4 | 279.5 | 3.7 | 36.7 | 2.6 |
| 2 1 −7 | 2.0398 | 44.38 | 4 | 361.8 | 6.0 | 72.0 | 9.9 |
| 1 3 −4 | 2.0361 | 44.46 | 4 | 738.5 | 25.0 | 146.7 | 40.8 |
| 3 1 −7 | 2.0359 | 44.46 | 4 | 406.2 | 7.6 | 69.1 | 9.1 |
| 2 3 −4 | 2.0298 | 44.61 | 4 | 465.1 | 9.9 | 89.3 | 15.0 |
| 5 2 0 | 2.0143 | 44.97 | 4 | 320.5 | 4.6 | 47.5 | 4.2 |
| 3 3 1 | 2.0013 | 45.28 | 4 | 122.3 | 0.7 | 43.8 | 3.5 |
| 6 1 −5 | 1.9770 | 45.86 | 4 | 208.0 | 1.9 | 48.4 | 4.2 |
| 3 3 −4 | 1.9689 | 46.06 | 4 | 217.6 | 2.0 | 56.3 | 5.6 |
| 4 3 −1 | 1.9450 | 46.66 | 4 | 227.7 | 2.1 | 72.4 | 9.1 |
| 6 1 0 | 1.9391 | 46.81 | 4 | 299.6 | 3.7 | 49.0 | 4.2 |
| 4 0 4 | 1.9190 | 47.33 | 2 | 422.5 | 3.6 | 134.6 | 15.4 |
| 2 3 3 | 1.9164 | 47.40 | 4 | 200.3 | 1.6 | 41.4 | 2.9 |
| 4 3 0 | 1.8962 | 47.94 | 4 | 331.6 | 4.3 | 41.4 | 2.9 |
| 3 2 4 | 1.8928 | 48.03 | 4 | 359.8 | 5.0 | 87.7 | 12.8 |
| 1 3 4 | 1.8918 | 48.06 | 4 | 515.5 | 10.2 | 108.9 | 19.7 |
| 0 1 7 | 1.8907 | 48.08 | 4 | 191.2 | 1.4 | 45.8 | 3.5 |
| 2 2 5 | 1.8792 | 48.40 | 4 | 163.7 | 1.0 | 42.0 | 2.9 |
| 6 2 −3 | 1.8765 | 48.47 | 4 | 386.5 | 5.6 | 76.8 | 9.6 |
| 7 0 −3 | 1.8758 | 48.49 | 2 | 229.4 | 1.0 | 84.4 | 5.8 |
| 5 1 −7 | 1.8755 | 48.50 | 4 | 284.7 | 3.1 | 32.4 | 1.7 |
| 4 3 −4 | 1.8668 | 48.74 | 4 | 534.8 | 10.7 | 116.3 | 21.9 |
| 7 0 −4 | 1.8632 | 48.84 | 2 | 588.0 | 6.4 | 159.3 | 20.5 |
| 3 0 −8 | 1.8629 | 48.85 | 2 | 565.6 | 5.9 | 175.2 | 24.7 |
| 4 2 3 | 1.8572 | 49.01 | 4 | 248.8 | 2.3 | 58.9 | 5.6 |
| 4 1 4 | 1.8562 | 49.04 | 4 | 222.5 | 1.8 | 50.2 | 4.0 |
| 5 0 3 | 1.8529 | 49.13 | 2 | 353.1 | 2.3 | 101.9 | 8.3 |
| 2 0 −8 | 1.8505 | 49.20 | 2 | 396.1 | 2.9 | 137.9 | 15.1 |
| 6 2 −4 | 1.8486 | 49.25 | 4 | 179.5 | 1.2 | 50.3 | 4.0 |
| 2 2 −7 | 1.8367 | 49.59 | 4 | 325.6 | 3.8 | 55.6 | 4.9 |
| 3 2 −7 | 1.8339 | 49.67 | 4 | 243.7 | 2.1 | 47.9 | 3.6 |
| 4 0 −8 | 1.8318 | 49.73 | 2 | 328.6 | 1.9 | 110.5 | 9.6 |
| 0 4 0 | 1.8286 | 49.83 | 2 | 742.9 | 9.8 | 117.9 | 10.8 |
| 1 0 7 | 1.8217 | 50.03 | 2 | 489.1 | 4.2 | 79.5 | 4.9 |
| 7 0 −5 | 1.8179 | 50.14 | 2 | 359.4 | 2.3 | 92.8 | 6.6 |
| 1 4 0 | 1.8080 | 50.43 | 4 | 295.9 | 3.0 | 58.4 | 5.2 |
| 6 0 −7 | 1.8027 | 50.59 | 2 | 283.3 | 1.4 | 61.5 | 2.9 |
| 1 0 −8 | 1.7972 | 50.76 | 2 | 247.7 | 1.0 | 73.6 | 4.1 |
| 5 1 3 | 1.7961 | 50.79 | 4 | 263.6 | 2.4 | 57.7 | 5.0 |
| 5 3 −2 | 1.7861 | 51.10 | 4 | 220.9 | 1.6 | 44.6 | 3.0 |
| 5 3 −3 | 1.7783 | 51.34 | 4 | 186.3 | 1.1 | 48.6 | 3.5 |
| 2 3 4 | 1.7702 | 51.59 | 4 | 533.2 | 9.3 | 111.0 | 18.1 |
| 5 0 −8 | 1.7633 | 51.81 | 2 | 289.6 | 1.4 | 63.0 | 2.9 |
| 6 1 −7 | 1.7503 | 52.22 | 4 | 380.9 | 4.6 | 58.9 | 5.0 |
| 5 3 −4 | 1.7417 | 52.50 | 4 | 327.8 | 3.4 | 69.9 | 7.0 |
| 0 0 8 | 1.7126 | 53.46 | 2 | 391.6 | 2.3 | 62.6 | 2.7 |
| 4 2 4 | 1.6993 | 53.91 | 4 | 235.2 | 1.6 | 45.1 | 2.8 |
| 7 1 0 | 1.6778 | 54.66 | 4 | 223.9 | 1.4 | 45.6 | 2.8 |
| 3 4 0 | 1.6647 | 55.13 | 4 | 473.0 | 6.3 | 51.1 | 3.5 |
| 3 2 −8 | 1.6600 | 55.30 | 4 | 401.2 | 4.5 | 36.6 | 1.8 |
| 5 2 3 | 1.6528 | 55.56 | 4 | 229.7 | 1.5 | 48.7 | 3.1 |
| 1 2 7 | 1.6306 | 56.38 | 4 | 376.7 | 3.8 | 31.4 | 1.3 |
| 7 2 −1 | 1.6154 | 56.96 | 4 | 294.1 | 2.3 | 78.5 | 7.7 |
| 8 1 −5 | 1.5803 | 58.34 | 4 | 254.1 | 1.6 | 47.6 | 2.7 |
| 7 2 0 | 1.5593 | 59.21 | 4 | 356.8 | 3.1 | 87.6 | 9.1 |
| 6 3 0 | 1.5514 | 59.54 | 4 | 418.2 | 4.1 | 82.0 | 7.9 |
| 3 1 7 | 1.5044 | 61.60 | 4 | 215.8 | 1.0 | 61.5 | 4.2 |
| 7 2 1 | 1.4906 | 62.23 | 4 | 224.3 | 1.1 | 80.6 | 7.1 |
| 6 2 3 | 1.4810 | 62.68 | 4 | 184.1 | 0.7 | 49.8 | 2.7 |
| 1 3 7 | 1.4593 | 63.72 | 4 | 307.6 | 1.9 | 93.7 | 9.3 |
| 6 3 −7 | 1.4495 | 64.20 | 4 | 408.9 | 3.4 | 94.5 | 9.4 |
| 1 3 −8 | 1.4467 | 64.35 | 4 | 142.7 | 0.4 | 74.9 | 5.9 |
| 8 2 −1 | 1.4412 | 64.62 | 4 | 207.9 | 0.9 | 76.6 | 6.1 |
| 7 1 −9 | 1.4346 | 64.95 | 4 | 188.9 | 0.7 | 56.5 | 3.3 |
| 5 3 −8 | 1.4288 | 65.25 | 4 | 65.6 | 0.1 | 80.7 | 6.7 |
| 7 3 0 | 1.4075 | 66.36 | 4 | 341.7 | 2.2 | 72.2 | 5.2 |
| 8 2 −7 | 1.4031 | 66.60 | 4 | 333.1 | 2.1 | 55.8 | 3.1 |
| 0 3 8 | 1.4014 | 66.69 | 4 | 226.5 | 0.9 | 114.5 | 13.0 |
| 8 2 0 | 1.3944 | 67.07 | 4 | 201.4 | 0.7 | 66.6 | 4.4 |
| 6 4 −4 | 1.3909 | 67.26 | 4 | 312.8 | 1.8 | 57.1 | 3.2 |
| 6 3 −8 | 1.3773 | 68.01 | 4 | 267.5 | 1.3 | 122.1 | 14.4 |
| 3 3 −9 | 1.3702 | 68.41 | 4 | 111.0 | 0.2 | 55.0 | 2.9 |
| 1 5 3 | 1.3654 | 68.69 | 4 | 247.6 | 1.1 | 59.7 | 3.4 |
| 5 2 −10 | 1.3603 | 68.98 | 4 | 266.8 | 1.2 | 63.3 | 3.8 |
| 0 5 4 | 1.3453 | 69.86 | 4 | 139.9 | 0.3 | 77.8 | 5.7 |

## Limits

Texture, absorption, anomalous scattering and diffuse scattering are left out. The neutron pattern is the nuclei's alone, with no magnetic lines. No separate long-range electric term is added to the phonons, so the splitting of longitudinal from transverse optical modes is missing at Γ and rough near it.


DFT did not finish relaxing S1, so its peaks' angles, and their shifts in the learned potential's cell, are for a cell that isn't
  at DFT's minimum.